# Charges and bonding: Fr5Hg, polymorph S147

Fr5Hg is treated as an alloy, with no charges.

It is one ordered structure, in space group P1.

Bader's analysis divides space at the surfaces across which the electron density has no gradient, so that each nucleus has a basin. The basins were found in the density of all electrons, rebuilt from the projector-augmented waves, with the weights of Yu and Trinkle in critic2. The smooth valence density was then added up in them, since a grid can't resolve the cusps at the nuclei.

The cell has 24 atoms, and these vectors in Å, which fix the axes x, y and z and all fractional coordinates: a₁ = (5.2714, -0.0141, 0.0828); a₂ = (0.0440, 9.5188, -0.0948); a₃ = (0.8755, -0.0459, 44.6240). The density is that of r²SCAN+rVV10 in VASP at 600 eV, on a 6×4×1 mesh of k-points, and is tabulated on a grid of 80×144×640 points.

```
       N       E                     dE             d eps       ncg     rms          rms(c)
DAV:   1    -0.143558420854E+04   -0.14356E+04   -0.83273E+00  5088   0.945E+00    0.204E+01
DAV:   2    -0.143488193136E+04    0.70228E+00   -0.45068E+00  6504   0.416E+00    0.662E+00
DAV:   3    -0.143492101913E+04   -0.39088E-01   -0.23874E-01  6056   0.126E+00    0.411E+00
DAV:   4    -0.143492140707E+04   -0.38794E-03   -0.62198E-02  7096   0.671E-01    0.185E+00
DAV:   5    -0.143492594989E+04   -0.45428E-02   -0.18831E-02  6056   0.314E-01    0.419E-01
DAV:   6    -0.143492760219E+04   -0.16523E-02   -0.43273E-03  6496   0.175E-01    0.202E-01
DAV:   7    -0.143492821079E+04   -0.60859E-03   -0.87723E-04  5624   0.828E-02    0.729E-02
DAV:   8    -0.143492852925E+04   -0.31846E-03   -0.42585E-04  4768   0.579E-02    0.311E-02
DAV:   9    -0.143492864205E+04   -0.11280E-03   -0.16859E-04  4648   0.338E-02    0.148E-02
DAV:  10    -0.143492869097E+04   -0.48922E-04   -0.61702E-05  4032   0.232E-02    0.104E-02
DAV:  11    -0.143492871743E+04   -0.26464E-04   -0.46681E-05  3776   0.211E-02    0.630E-03
DAV:  12    -0.143492872247E+04   -0.50361E-05   -0.12531E-05  3432   0.129E-02
   1 F= -.14349287E+04 E0= -.14348699E+04  d E =-.117653E+00
```

This is critic2's table, with the atoms in order of atomic number. Volumes are in bohr³, each of 0.14818 Å³. The last column has the valence electrons in each basin, and the columns cp, ncp and mult, which label the sites, aren't used. Nor are Pop and Lap, the sums of the whole density and its Laplacian, which the cusps spoil.

```
* Integrated atomic properties
# Integrable properties 1 to 4
# Id   cp   ncp   Name  Z   mult     Volume            Pop             Lap          electrons
  1    1    1      Hg   80  --   2.80759402E+02  8.57311396E+01  4.06608993E-03  2.04637905E+01
  2    2    2      Hg   80  --   2.81779703E+02  7.81461163E+01 -3.34275847E-01  2.04632886E+01
  3    3    3      Hg   80  --   2.82089208E+02  7.84365051E+01  3.09762860E-03  2.04640415E+01
  4    4    4      Hg   80  --   2.81065676E+02  8.93059913E+01  5.13593049E-01  2.04648761E+01
  5    5    5      Fr   87  --   7.50802310E+02  8.19219599E+01  1.90329072E-01  8.99639911E+00
  6    6    6      Fr   87  --   7.58651613E+02  8.07992503E+01 -3.64854004E-01  9.00033361E+00
  7    7    7      Fr   87  --   7.60541366E+02  7.99201432E+01  3.04580178E-01  9.00240115E+00
  8    8    8      Fr   87  --   7.51699875E+02  8.89332485E+01 -1.90730929E-01  8.99406034E+00
  9    9    9      Fr   87  --   7.54206036E+02  8.15102437E+01  1.47782027E-01  9.00657133E+00
  10   10   10     Fr   87  --   7.61870611E+02  8.34779157E+01  4.70358773E-01  9.01701059E+00
  11   11   11     Fr   87  --   4.54708647E+02  9.95049108E+01  6.18979837E-01  8.52080083E+00
  12   12   12     Fr   87  --   4.60460377E+02  8.24956779E+01 -7.12372360E-01  8.52161184E+00
  13   13   13     Fr   87  --   7.70513263E+02  8.49538986E+01  7.01514223E-01  9.01216714E+00
  14   14   14     Fr   87  --   7.64847943E+02  9.74621327E+01 -8.55061203E-01  9.00598590E+00
  15   15   15     Fr   87  --   7.51205394E+02  8.16894908E+01  6.38859904E-02  8.99373935E+00
  16   16   16     Fr   87  --   7.60719797E+02  8.39410099E+01  5.79491004E-01  9.00436265E+00
  17   17   17     Fr   87  --   7.59966718E+02  8.00380727E+01 -1.84186168E-01  8.99711857E+00
  18   18   18     Fr   87  --   7.52223201E+02  8.41844051E+01  7.08270070E-02  8.99164208E+00
  19   19   19     Fr   87  --   7.53452398E+02  8.35956400E+01 -2.74167030E-01  9.00627150E+00
  20   20   20     Fr   87  --   7.62228587E+02  9.55580201E+01 -5.51683725E-01  9.01109091E+00
  21   21   21     Fr   87  --   4.57073993E+02  8.51590843E+01  5.44128593E-03  8.52359949E+00
  22   22   22     Fr   87  --   4.58281978E+02  8.14937363E+01  3.96589067E-01  8.52124377E+00
  23   23   23     Fr   87  --   7.68925144E+02  1.03412237E+02 -3.58433319E-01  9.01320082E+00
  24   24   24     Fr   87  --   7.67630038E+02  8.18543979E+01 -2.44770649E-01  9.00439320E+00
------------------------------------------------------------------------------------------------
  Sum                            1.51057033E+04  2.05352523E+03 -4.42246240E-12  2.60000001E+02
```

critic2 took 19.0 s, reading the grids included, with 16 threads (AMD EPYC).

The basins hold 260.000 of the cell's 260 valence electrons, and fill 2238.43 of its 2238.43 Å³. An atom's charge is the valence count that the calculation gives it, less the electrons N in its basin. Its radius is that of a sphere of the basin's volume.

| Site | Atoms | Fractional position | Valence | N | Charge (e) | Volume (Å³) | Radius (Å) |
| --- | --- | --- | --- | --- | --- | --- | --- |
| Fr1 | 1 | 0.583 0.058 0.882 | 9 | 8.996 | +0.004 | 111.26 | 2.98 |
| Fr2 | 1 | 0.444 0.755 0.983 | 9 | 9.000 | 0.000 | 112.42 | 2.99 |
| Fr3 | 1 | 0.194 0.161 0.682 | 9 | 9.002 | -0.002 | 112.70 | 3.00 |
| Fr4 | 1 | 0.121 0.848 0.783 | 9 | 8.994 | +0.006 | 111.39 | 2.98 |
| Fr5 | 1 | 0.778 0.260 0.481 | 9 | 9.007 | -0.007 | 111.76 | 2.99 |
| Fr6 | 1 | 0.702 0.953 0.582 | 9 | 9.017 | -0.017 | 112.90 | 3.00 |
| Fr7 | 1 | 0.723 0.965 0.386 | 9 | 8.521 | +0.479 | 67.38 | 2.52 |
| Fr8 | 1 | 0.766 0.965 0.281 | 9 | 8.522 | +0.478 | 68.23 | 2.53 |
| Fr9 | 1 | 0.387 0.461 0.082 | 9 | 9.012 | -0.012 | 114.18 | 3.01 |
| Fr10 | 1 | 0.328 0.152 0.183 | 9 | 9.006 | -0.006 | 113.34 | 3.00 |
| Fr11 | 1 | 0.058 0.558 0.883 | 9 | 8.994 | +0.006 | 111.32 | 2.98 |
| Fr12 | 1 | 0.973 0.253 0.981 | 9 | 9.004 | -0.004 | 112.73 | 3.00 |
| Fr13 | 1 | 0.686 0.664 0.682 | 9 | 8.997 | +0.003 | 112.62 | 3.00 |
| Fr14 | 1 | 0.600 0.348 0.782 | 9 | 8.992 | +0.008 | 111.47 | 2.99 |
| Fr15 | 1 | 0.270 0.762 0.483 | 9 | 9.006 | -0.006 | 111.65 | 2.99 |
| Fr16 | 1 | 0.202 0.452 0.580 | 9 | 9.011 | -0.011 | 112.95 | 3.00 |
| Fr17 | 1 | 0.235 0.471 0.387 | 9 | 8.524 | +0.476 | 67.73 | 2.53 |
| Fr18 | 1 | 0.257 0.460 0.281 | 9 | 8.521 | +0.479 | 67.91 | 2.53 |
| Fr19 | 1 | 0.885 0.959 0.084 | 9 | 9.013 | -0.013 | 113.94 | 3.01 |
| Fr20 | 1 | 0.809 0.650 0.186 | 9 | 9.004 | -0.004 | 113.75 | 3.01 |
| Hg1 | 1 | 0.248 0.800 0.333 | 20 | 20.464 | -0.464 | 41.60 | 2.15 |
| Hg2 | 1 | 0.242 0.130 0.334 | 20 | 20.463 | -0.463 | 41.76 | 2.15 |
| Hg3 | 1 | 0.743 0.300 0.334 | 20 | 20.464 | -0.464 | 41.80 | 2.15 |
| Hg4 | 1 | 0.749 0.631 0.333 | 20 | 20.465 | -0.465 | 41.65 | 2.15 |

For an error bar the charges were found again in r²SCAN with lighter settings: 500 eV, a 5×3×1 mesh, a grid of 64×120×540 points and no rVV10.

```
* Integrated atomic properties
# Integrable properties 1 to 4
# Id   cp   ncp   Name  Z   mult     Volume            Pop             Lap          electrons
  1    1    1      Hg   80  --   2.80587522E+02  1.00372680E+02  1.73895889E+00  2.04652428E+01
  2    2    2      Hg   80  --   2.81614631E+02  7.33155163E+01 -2.15183117E+00  2.04649257E+01
  3    3    3      Hg   80  --   2.81934553E+02  7.32693500E+01  6.26495041E-01  2.04655764E+01
  4    4    4      Hg   80  --   2.80905681E+02  8.40028848E+01 -1.06343555E-01  2.04663631E+01
  5    5    5      Fr   87  --   7.51004868E+02  9.17164008E+01  1.40579713E-01  8.99700084E+00
  6    6    6      Fr   87  --   7.55698498E+02  8.01361667E+01 -3.52180508E-01  8.99430622E+00
  7    7    7      Fr   87  --   7.57026570E+02  7.99429860E+01 -2.45006754E-01  8.99541646E+00
  8    8    8      Fr   87  --   7.53073729E+02  8.14776255E+01 -3.37092674E-02  8.99717511E+00
  9    9    9      Fr   87  --   7.60892245E+02  8.28085478E+01 -2.71057843E-01  9.02317362E+00
  10   10   10     Fr   87  --   7.61009022E+02  7.99392998E+01 -2.56095722E-01  9.01374037E+00
  11   11   11     Fr   87  --   4.53052083E+02  7.96335277E+01 -2.20894321E-01  8.51347635E+00
  12   12   12     Fr   87  --   4.58528647E+02  8.03278787E+01  1.40242513E-01  8.51374806E+00
  13   13   13     Fr   87  --   7.68359482E+02  8.57363058E+01  8.44148328E-01  9.00671779E+00
  14   14   14     Fr   87  --   7.71541236E+02  9.25144936E+01 -3.84639092E-02  9.02263093E+00
  15   15   15     Fr   87  --   7.50674006E+02  8.09059607E+01  7.12467317E-02  8.99277971E+00
  16   16   16     Fr   87  --   7.56888410E+02  8.09370795E+01 -1.86525505E-01  8.99678954E+00
  17   17   17     Fr   87  --   7.56720700E+02  8.12506255E+01  1.60346634E-01  8.99078472E+00
  18   18   18     Fr   87  --   7.52177060E+02  7.99959655E+01 -1.13497930E-01  8.99186750E+00
  19   19   19     Fr   87  --   7.58979796E+02  8.00414886E+01  5.29246609E-01  9.02073960E+00
  20   20   20     Fr   87  --   7.60500465E+02  9.15317759E+01  8.65914242E-01  9.00596643E+00
  21   21   21     Fr   87  --   4.55354697E+02  8.34636906E+01 -4.66006417E-01  8.51633050E+00
  22   22   22     Fr   87  --   4.56319621E+02  7.97920187E+01  3.79419076E-01  8.51327952E+00
  23   23   23     Fr   87  --   7.69277119E+02  7.99091343E+01 -2.08261226E-01  9.01268965E+00
  24   24   24     Fr   87  --   7.73582640E+02  9.61636832E+01 -8.46723650E-01  9.01927646E+00
------------------------------------------------------------------------------------------------
  Sum                            1.51057033E+04  1.99918509E+03 -8.16902102E-12  2.59999997E+02
```

critic2 took 15.6 s, reading the grids included, with 16 threads (AMD EPYC).

The error bar is the size of the change in each element's mean. It covers the settings, but neither the functional nor the choice of how to divide space.

| Element | First run (e) | Lighter settings (e) | ± |
| --- | --- | --- | --- |
| Fr | +0.093 | +0.093 | 0.000 |
| Hg | -0.464 | -0.466 | 0.002 |

Hirshfeld's rule divides space otherwise. It shares the density at each point among the atoms in proportion to their free, neutral densities, and usually gives smaller charges. Here it was applied to the smooth valence density of the first run.

```
* Integrated atomic properties
# Integrable properties 1 to 4
# Id   cp   ncp   Name  Z   mult     Volume            Pop             Lap          electrons
  1    1    1      Hg   80  --   2.21945342E+02  8.53454638E+01 -8.09303245E-01  2.00796497E+01
  2    2    2      Hg   80  --   2.22541844E+02  7.77607738E+01 -8.07615946E-01  2.00794810E+01
  3    3    3      Hg   80  --   2.22746821E+02  7.80506378E+01 -8.07318479E-01  2.00797153E+01
  4    4    4      Hg   80  --   2.22106029E+02  8.89195583E+01 -8.08448681E-01  2.00799814E+01
  5    5    5      Fr   87  --   7.52893072E+02  8.19254636E+01  1.11134384E-04  8.99990422E+00
  6    6    6      Fr   87  --   7.58765387E+02  8.07994527E+01  6.12942396E-05  9.00053702E+00
  7    7    7      Fr   87  --   7.59065701E+02  7.99176200E+01  5.32971834E-05  8.99987767E+00
  8    8    8      Fr   87  --   7.54729038E+02  8.89385094E+01  2.02163640E-04  8.99932244E+00
  9    9    9      Fr   87  --   7.32763236E+02  8.14774587E+01  1.01680133E-02  8.97377476E+00
  10   10   10     Fr   87  --   7.54165130E+02  8.34642640E+01 -1.04069998E-03  9.00335382E+00
  11   11   11     Fr   87  --   5.38035921E+02  9.99300739E+01  8.05566624E-01  8.94444351E+00
  12   12   12     Fr   87  --   5.44672994E+02  8.29189407E+01  7.97929408E-01  8.94334868E+00
  13   13   13     Fr   87  --   7.64709354E+02  8.49441973E+01 -8.75588076E-04  9.00246222E+00
  14   14   14     Fr   87  --   7.44481163E+02  9.74315103E+01  7.87975127E-03  8.97535558E+00
  15   15   15     Fr   87  --   7.54308252E+02  8.16950073E+01  2.81981776E-04  8.99925656E+00
  16   16   16     Fr   87  --   7.58451077E+02  8.39369111E+01 -2.20125999E-04  9.00026306E+00
  17   17   17     Fr   87  --   7.61279237E+02  8.00405937E+01  2.31905761E-04  8.99963986E+00
  18   18   18     Fr   87  --   7.56313604E+02  8.41916987E+01  2.83641155E-04  8.99893730E+00
  19   19   19     Fr   87  --   7.33307973E+02  8.35650037E+01  8.64085152E-03  8.97562772E+00
  20   20   20     Fr   87  --   7.57198649E+02  9.55495953E+01 -9.05757451E-04  9.00266223E+00
  21   21   21     Fr   87  --   5.39888614E+02  8.55795359E+01  7.91615612E-01  8.94251978E+00
  22   22   22     Fr   87  --   5.41930255E+02  8.19179678E+01  8.04015358E-01  8.94395279E+00
  23   23   23     Fr   87  --   7.62629094E+02  1.03401500E+02 -8.45249146E-04  9.00245942E+00
  24   24   24     Fr   87  --   7.46775493E+02  8.18234903E+01  9.53273364E-03  8.97347482E+00
------------------------------------------------------------------------------------------------
  Sum                            1.51057033E+04  2.05352523E+03 -3.21354289E-09  2.60000001E+02
```

critic2 took 31.5 s, reading the grids included, with 16 threads (AMD EPYC).

| Element | Valence | Mean N | Hirshfeld charge (e) | Bader charge (e) |
| --- | --- | --- | --- | --- |
| Fr | 9 | 8.984 | +0.016 | +0.093 |
| Hg | 20 | 20.080 | -0.080 | -0.464 |

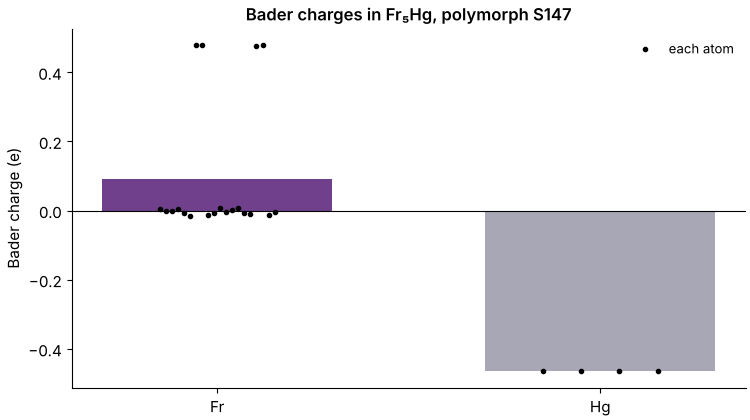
The Bader charge of each atom (dots) and each element's mean (bars).

Neighbours are pairs with no third atom in the sphere that they span, and within 1.2 times either atom's nearest distance, with each distance scaled by the two covalent radii. A contact with under a fifth of the density of the densest one between the same elements is left out, as is one whose line dips twice. Along each pair's straight line the density of all electrons was interpolated, and its least value found. That lies close to the bond critical point of an unbent bond. It is low where closed shells touch, and higher where electrons are shared. Its place divides the distance into two radii.

| Pair | Distance (Å) | In the cell | Least density (e/Å³) | First radius (Å) | Second radius (Å) |
| --- | --- | --- | --- | --- | --- |
| Hg1–Hg4 | 3.083 | 1 | 0.201 | 1.54 | 1.54 |
| Hg2–Hg3 | 3.084 | 1 | 0.200 | 1.54 | 1.54 |
| Hg1–Hg4 | 3.092 | 1 | 0.198 | 1.55 | 1.55 |
| Hg2–Hg3 | 3.100 | 1 | 0.195 | 1.55 | 1.55 |
| Fr18–Hg4 | 3.830 | 1 | 0.063 | 1.92 | 1.92 |
| Fr7–Hg1 | 3.840 | 1 | 0.062 | 1.92 | 1.92 |
| Fr7–Hg2 | 3.846 | 1 | 0.062 | 1.92 | 1.92 |
| Fr17–Hg3 | 3.850 | 1 | 0.061 | 1.93 | 1.93 |
| Fr8–Hg2 | 3.852 | 1 | 0.061 | 1.93 | 1.93 |
| Fr8–Hg1 | 3.857 | 1 | 0.061 | 1.93 | 1.93 |
| Fr18–Hg3 | 3.867 | 1 | 0.060 | 1.93 | 1.93 |
| Fr7–Hg2 | 3.873 | 1 | 0.059 | 1.94 | 1.94 |
| Fr8–Hg1 | 3.881 | 1 | 0.059 | 1.94 | 1.94 |
| Fr18–Hg3 | 3.881 | 1 | 0.059 | 1.94 | 1.94 |
| Fr17–Hg4 | 3.882 | 1 | 0.059 | 1.94 | 1.94 |
| Fr18–Hg4 | 3.891 | 1 | 0.058 | 1.95 | 1.95 |
| Fr17–Hg4 | 3.893 | 1 | 0.058 | 1.95 | 1.95 |
| Fr7–Hg1 | 3.897 | 1 | 0.058 | 1.95 | 1.95 |
| Fr8–Hg2 | 3.906 | 1 | 0.057 | 1.95 | 1.95 |
| Fr17–Hg3 | 3.909 | 1 | 0.057 | 1.95 | 1.95 |
| Fr7–Hg4 | 3.947 | 1 | 0.053 | 1.97 | 1.97 |
| Fr18–Hg2 | 3.956 | 1 | 0.053 | 1.98 | 1.98 |
| Fr18–Hg1 | 3.961 | 1 | 0.053 | 1.98 | 1.98 |
| Fr7–Hg3 | 3.962 | 1 | 0.053 | 1.98 | 1.98 |
| Fr17–Hg1 | 3.962 | 1 | 0.052 | 1.98 | 1.98 |
| Fr8–Hg4 | 3.966 | 1 | 0.052 | 1.98 | 1.98 |
| Fr8–Hg3 | 3.968 | 1 | 0.052 | 1.98 | 1.98 |
| Fr17–Hg2 | 3.992 | 1 | 0.050 | 2.00 | 2.00 |

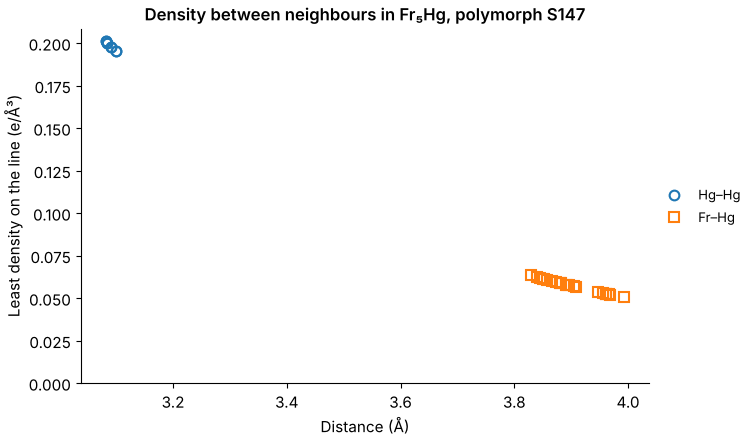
The least electron density on the straight line between each pair of neighbours, against their distance.

This is the density in e/Å³ along the densest contact of each pair of elements, against the share of the way from the first atom to the second.

| Share | Hg–Hg, 3.08 Å | Fr–Hg, 3.83 Å |
| --- | --- | --- |
| 0.15 | 16.4 | 8.18 |
| 0.20 | 6.59 | 2.35 |
| 0.25 | 2.6 | 1.05 |
| 0.30 | 1.12 | 0.523 |
| 0.35 | 0.559 | 0.26 |
| 0.40 | 0.324 | 0.133 |
| 0.45 | 0.228 | 0.0781 |
| 0.50 | 0.201 | 0.0634 |
| 0.55 | 0.228 | 0.0746 |
| 0.60 | 0.325 | 0.115 |
| 0.65 | 0.559 | 0.204 |
| 0.70 | 1.12 | 0.412 |
| 0.75 | 2.6 | 0.967 |
| 0.80 | 6.59 | 2.69 |
| 0.85 | 16.4 | 8.47 |

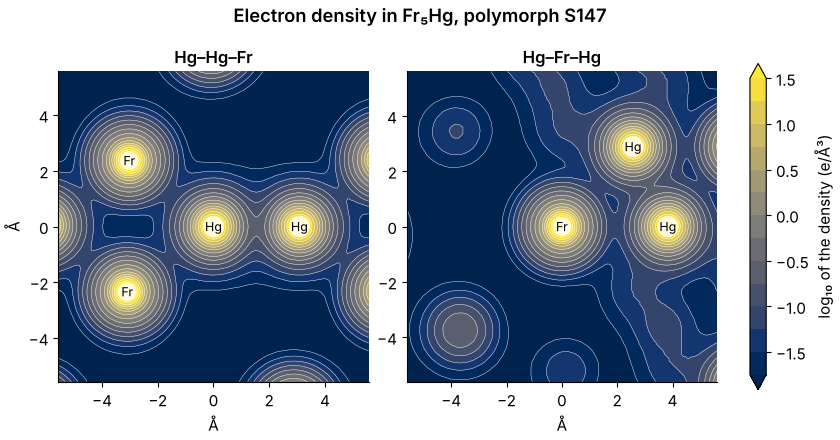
The density of all electrons in planes through Hg–Hg–Fr and Hg–Fr–Hg, with contours a quarter of a decade apart. Atoms within 0.35 Å of a plane are labelled.

The electron localisation function, ELF, is near 1 where electrons pair, 0.5 in a uniform gas, and near 0 between closed shells. It was found from the smooth valence orbitals on a grid of 32×60×270 points, so it is only qualitative near a nucleus, and means nothing inside the cores. These are its values along the same lines.

| Share | Hg–Hg | Fr–Hg |
| --- | --- | --- |
| 0.25 | 0.49 | 0.89 |
| 0.30 | 0.39 | 0.83 |
| 0.35 | 0.31 | 0.68 |
| 0.40 | 0.26 | 0.34 |
| 0.45 | 0.22 | 0.10 |
| 0.50 | 0.19 | 0.06 |
| 0.55 | 0.22 | 0.12 |
| 0.60 | 0.26 | 0.26 |
| 0.65 | 0.31 | 0.33 |
| 0.70 | 0.39 | 0.35 |
| 0.75 | 0.49 | 0.40 |

| Pair | Mean ELF where the density is least |
| --- | --- |
| Hg–Hg | 0.19 |
| Fr–Hg | 0.06 |

Its maxima above 0.6 that lie over 0.45 Å from every nucleus mark bonding pairs, lone pairs, or the closed outer shell of an anion or a cation. One this close to a heavy atom can lie inside its core. In a void with almost no density the function is unreliable. This is the highest beside each site.

| Nearest site | ELF | Fractional position | Distance (Å) | Next nearest | Its distance (Å) |
| --- | --- | --- | --- | --- | --- |
| Fr8 | 0.90 | 0.750 0.967 0.300 | 0.86 | Hg1 | 3.39 |
| Fr7 | 0.90 | 0.719 0.967 0.367 | 0.87 | Hg2 | 3.34 |
| Fr18 | 0.90 | 0.250 0.467 0.300 | 0.85 | Hg4 | 3.35 |
| Fr17 | 0.90 | 0.250 0.467 0.367 | 0.91 | Hg3 | 3.32 |
| Fr2 | 0.90 | 0.438 0.750 0.963 | 0.88 | Fr11 | 4.54 |
| Fr20 | 0.90 | 0.844 0.567 0.178 | 0.88 | Fr10 | 4.71 |
| Fr13 | 0.90 | 0.688 0.700 0.700 | 0.87 | Fr4 | 4.62 |
| Fr11 | 0.90 | 0.062 0.550 0.863 | 0.88 | Fr4 | 4.59 |
| Fr10 | 0.90 | 0.344 0.233 0.174 | 0.88 | Fr9 | 4.68 |
| Fr14 | 0.90 | 0.562 0.383 0.800 | 0.88 | Fr11 | 4.75 |
| Fr15 | 0.90 | 0.250 0.850 0.489 | 0.88 | Fr5 | 4.65 |
| Fr9 | 0.90 | 0.344 0.483 0.100 | 0.87 | Fr20 | 4.86 |
| Fr1 | 0.90 | 0.594 0.083 0.863 | 0.87 | Fr14 | 4.42 |
| Fr5 | 0.90 | 0.750 0.333 0.493 | 0.88 | Fr16 | 4.77 |
| Fr12 | 0.90 | 0.844 0.300 0.989 | 0.87 | Fr2 | 4.83 |
| Fr3 | 0.90 | 0.188 0.200 0.700 | 0.88 | Fr14 | 4.54 |
| Fr19 | 0.90 | 0.875 0.000 0.067 | 0.89 | Fr12 | 4.54 |
| Fr16 | 0.90 | 0.156 0.500 0.596 | 0.88 | Fr13 | 4.73 |
| Fr4 | 0.90 | 0.062 0.883 0.800 | 0.88 | Fr1 | 4.65 |
| Fr6 | 0.90 | 0.688 0.967 0.563 | 0.88 | Fr5 | 4.64 |

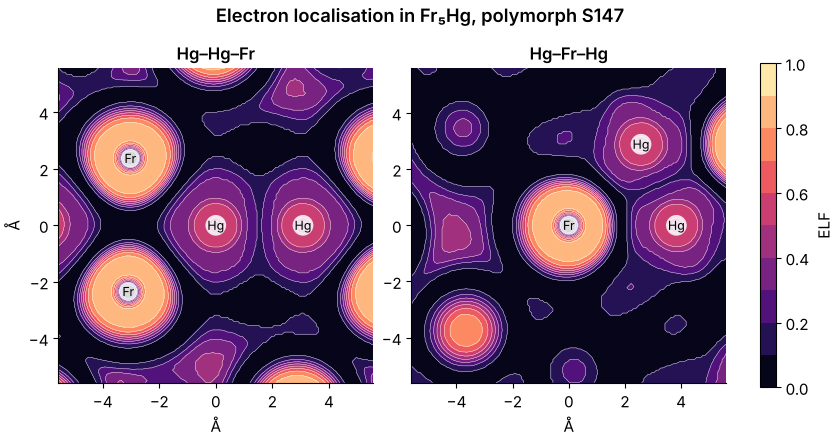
The electron localisation function of the valence electrons in planes through Hg–Hg–Fr and Hg–Fr–Hg. Atoms within 0.35 Å of a plane are labelled, and values inside their cores mean nothing. Any specks or ragged edges where the density is low are numerical noise.

VASP averages an electron's electrostatic energy in the smooth density over a small sphere round each nucleus. Between atoms of one element, a lower energy tends to bind the core electrons more tightly. It isn't a core level, which also feels exchange and correlation, and the true shape of the atom's own shells inside its sphere. So calculated core levels can split by more or less. These are VASP's values in eV, with the atoms in order of atomic number.

```
 average (electrostatic) potential at core
       1-100.3663       2-100.3620       3-100.3599       4-100.3647       5 -60.4589
       6 -60.4541       7 -60.4557       8 -60.4609       9 -60.5133      10 -60.4490
      11 -59.8814      12 -59.8848      13 -60.4566      14 -60.5174      15 -60.4610
      16 -60.4561      17 -60.4546      18 -60.4623      19 -60.5106      20 -60.4502
      21 -59.8991      22 -59.8813      23 -60.4573      24 -60.5186
```

| Site | Energy at the core (eV) | Below the element's mean (eV) | Madelung potential of the Bader charges (V) |
| --- | --- | --- | --- |
| Fr1 | -60.459 | +0.10 | +0.40 |
| Fr2 | -60.454 | +0.10 | – |
| Fr3 | -60.456 | +0.10 | +0.32 |
| Fr4 | -60.461 | +0.11 | +0.42 |
| Fr5 | -60.513 | +0.16 | +0.43 |
| Fr6 | -60.449 | +0.09 | +0.29 |
| Fr7 | -59.881 | -0.47 | -4.29 |
| Fr8 | -59.885 | -0.47 | -4.25 |
| Fr9 | -60.457 | +0.10 | +0.26 |
| Fr10 | -60.517 | +0.16 | +0.45 |
| Fr11 | -60.461 | +0.11 | +0.39 |
| Fr12 | -60.456 | +0.10 | +0.28 |
| Fr13 | -60.455 | +0.10 | +0.30 |
| Fr14 | -60.462 | +0.11 | +0.41 |
| Fr15 | -60.511 | +0.16 | +0.44 |
| Fr16 | -60.450 | +0.10 | +0.27 |
| Fr17 | -59.899 | -0.46 | -4.24 |
| Fr18 | -59.881 | -0.47 | -4.28 |
| Fr19 | -60.457 | +0.10 | +0.26 |
| Fr20 | -60.519 | +0.16 | +0.44 |
| Hg1 | -100.366 | 0.00 | -0.21 |
| Hg2 | -100.362 | 0.00 | -0.21 |
| Hg3 | -100.360 | 0.00 | -0.21 |
| Hg4 | -100.365 | 0.00 | -0.21 |

The Madelung potentials are Ewald sums over point charges at the other nuclei. A higher one binds electrons more tightly, but it leaves out the atom's own charge and the shapes of its neighbours, so it need not follow small shifts. Their energy, E = ½ Σ qV, is -0.16 eV per atom with the Bader charges.
